# Growing a film: the amorphous limit and substrates: Na13Li5Cu4Ag2Cl24, polymorph F3

The nominal charges in Na13Li5Cu4Ag2Cl24 are Na +1, Li +1, Cu +1, Ag +1 and Cl -1.

Five copies of S1, of 96 atoms each, were melted in the learned potential at 1600 K, which is superheated and no melting point, and held there for 8 ps. Each liquid was relaxed as it stood, and also cooled from 1200 to 320 K at 27.5 K/ps and then relaxed.

To melt it, the crystal was expanded and heated in steps. The slowest element's mean square displacement in each step, as the median of the five, and then in each held liquid over its second half:
```
1200 K  2.26 Å²
1600 K  9.44 Å²
in the liquids: 14.2 14.6 15.1 16.7 15.5 Å²
```

Energies in meV/atom at 0 K. Strongest Bragg peak (S1 has 0.97; above 0.5 not counted as a glass). Share of the nominal anions bonded to another one.
```
melt  quench   E - E(S1)  V/V(S1)  Bragg peak  paired anions
   1  at once      +75.9     1.18        0.23           0.00
   2  at once      +75.1     1.11        0.32           0.00
   3  at once      +67.5     1.16        0.43           0.00
   4  at once      +61.7     1.11        0.47           0.00
   5  at once      +70.9     1.11        0.30           0.00
   1  cooled       +64.7     1.12        0.25           0.00
   2  cooled       +57.1     1.09        0.22           0.00
   3  cooled       +63.8     1.12        0.26           0.00
   4  cooled       +66.2     1.16        0.34           0.00
   5  cooled       +56.5     1.12        0.36           0.00
at once: 5 glasses, lowest +61.7, mean +70.2, standard deviation 5.8
cooled: 5 glasses, lowest +56.5, mean +61.7, standard deviation 4.5
```

The samples are small and were cooled in picoseconds, so a real amorphous film would lie lower, and the limit is an upper bound. The standard deviation is between melts, and leaves out the error of the potential. Only lattices were compared, with nothing calculated of the interface or of reactions at it. Matches in large cells often arise by chance.

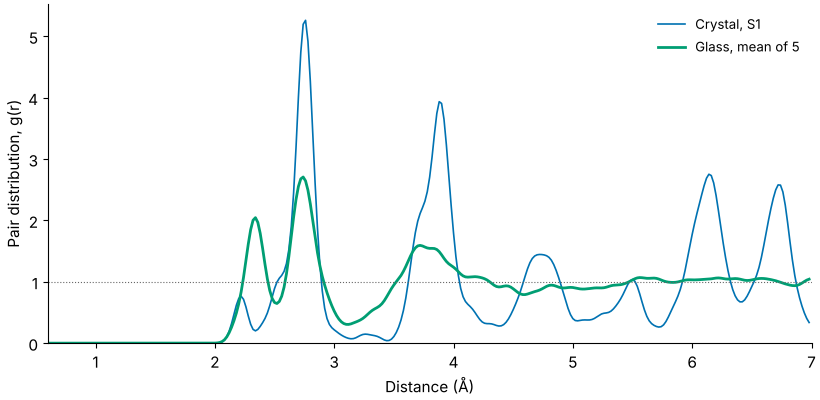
The pair distribution of all atoms in S1 and in the cooled glasses, broadened by 0.05 Å.

Each close polymorph's matches follow. Planes are indexed in the conventional cell on the first line, and a positive strain stretches the film.

```
F3: C2, a b c 23.009 7.673 13.281, angles 90.0 124.9 90.0, from DFT, at this ordering's positions with shared sites taken as one
substrate  face        film plane  cells, film:substrate  area (Å²)  film's strains (%)
Si         (0 0 1)     (0 0 1)                       1:6       88.6  +0.20 +0.16
CaF2       (0 0 1)     (0 0 1)                       1:6       87.9  -0.20 -0.24
GaP        (0 0 1)     (2 0 -1)                      1:6       88.8  +0.25 -0.27
LaAlO3     (0 1 -1 2)  (0 0 1)                       1:3       85.8  -1.35 -1.52
Au         (1 1 1)     (1 0 0)                      1:14      102.1  +0.11 +0.04
Cu         (1 1 1)     (1 0 0)                      1:18       98.8  -1.49 -1.56
substrates that match: 10 of 29, the first 6 shown
```

```
F1: P1, a b c 7.745 12.139 12.194, angles 101.8 108.4 108.4, from DFT, at this ordering's positions with shared sites taken as one
substrate  face        film plane  cells, film:substrate  area (Å²)  film's strains (%)
GaP        (0 0 1)     (0 0 1)                       1:6       88.8  +0.21 -0.71
Si         (0 0 1)     (0 0 1)                       1:6       88.6  +0.12 -0.79
CaF2       (0 0 1)     (0 0 1)                       1:6       87.9  -0.28 -1.19
LaAlO3     (0 1 -1 2)  (0 0 1)                       1:3       85.8  -1.52 -2.37
KTaO3      (1 1 0)     (0 1 0)                       1:4       89.7  +2.83 -2.67
Au         (1 1 1)     (0 1 -1)                     1:14      102.1  +0.11 -0.94
substrates that match: 11 of 29, the first 6 shown
```

```
S2805: P1, a b c 9.424 9.431 12.164, angles 75.5 75.5 70.8, from DFT
substrate  face        film plane  cells, film:substrate  area (Å²)  film's strains (%)
GaP        (1 1 0)     (0 0 1)                       1:4       83.7  +0.13 -0.45
Si         (1 1 0)     (0 0 1)                       1:4       83.5  +0.04 -0.54
CaF2       (1 1 0)     (0 0 1)                       1:4       82.9  -0.36 -0.94
SrTiO3     (1 1 0)     (0 0 1)                       1:4       85.9  +1.45 +0.87
substrates that match: 4 of 29
```

Those substrates' conventional cells, in Å, as relaxed in r²SCAN+rVV10:
```
Si       Fd-3m     5.434 5.434 5.434
CaF2     Fm-3m     5.413 5.413 5.413
GaP      F-43m     5.439 5.439 5.439
LaAlO3   R-3c      5.351 5.351 13.075
Au       Fm-3m     4.103 4.103 4.103
Cu       Fm-3m     3.561 3.561 3.561
KTaO3    Pm-3m     3.982 3.982 3.982
SrTiO3   Pm-3m     3.897 3.897 3.897
```
